# The vibrations of KRbAgSn3F9

The nominal charges in KRbAgSn3F9 are K +1, Rb +1, Ag +1, Sn +2 and F -1. These are the harmonic vibrations of its low states, in a learned interatomic potential.

## S1, at 0.0 meV/atom

Harmonic phonons, in a supercell of 90 atoms: the mean frequency is 6.14 THz and the highest 16.92 THz.
This small supercell only interpolates most wave vectors, so imaginary modes in it are weak evidence of instability. They came out at q = (0, 0.5, 0), 0.89i THz; q = (0, 0.5, 0.5), 0.78i THz; q = (0, 0, 0.5), 0.49i THz.
On the mesh, 0.6% of the modes came out below 0.3i THz. Imaginary modes count as real in what follows.
The zero-point energy is 38.1 meV/atom. The vibrational free energy is -19.1 meV/atom at 300 K and -325.3 at 900 K, with entropies of 4.09 and 7.24 k per atom.

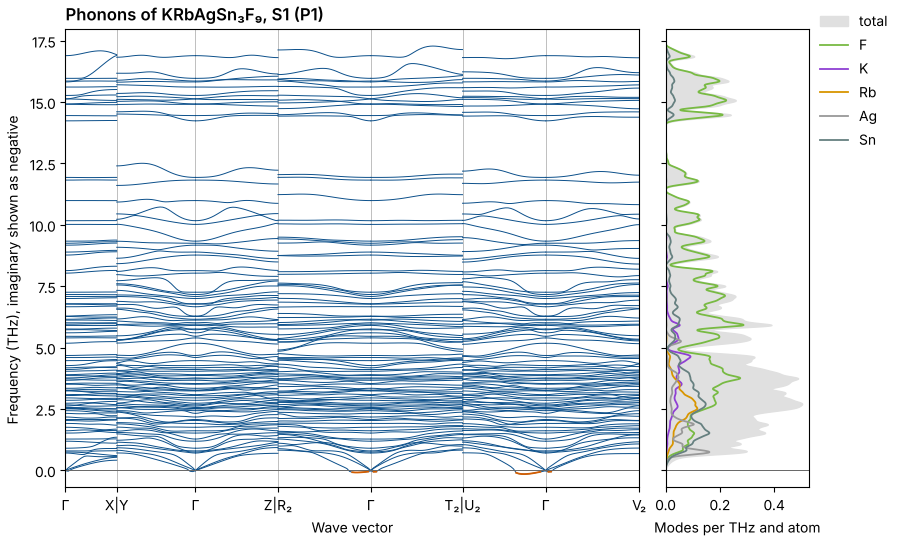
The phonon dispersion of S1, the lowest state, and its density of states by element, from finite displacements in a supercell of 960 atoms in the learned potential, with no splitting of longitudinal and transverse optical modes at Γ. A branch dips to 0.15i THz, but only where it is interpolated: at the wave vectors that the supercell holds, none is imaginary. The search's smaller supercell had given 0.89i THz at q = (0, 0.5, 0), which this one doesn't bear out. The top tenth of the frequency range, which ends near 17.3 THz, is 86% F by kinetic energy, and the lowest 15% of the modes are 37% Sn, 26% F and 25% Ag.

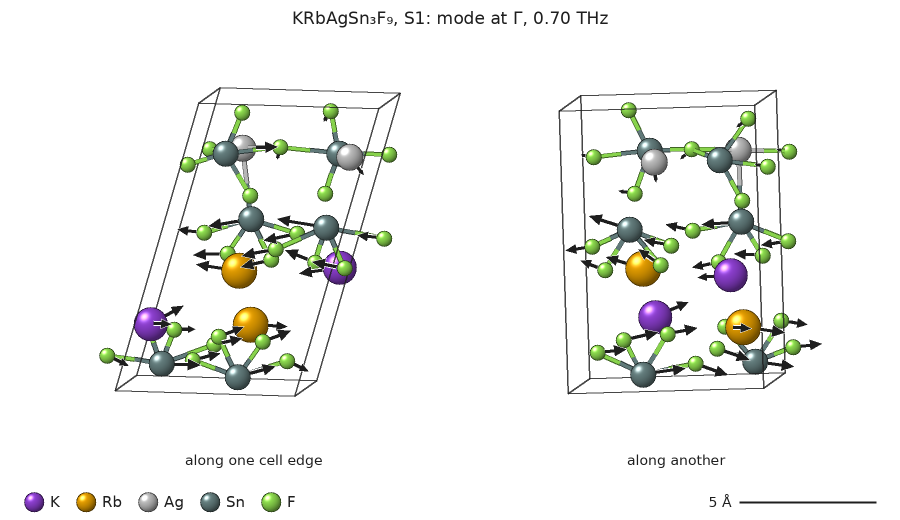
The lowest optical mode at Γ, in S1: 0.70 THz (23 cm⁻¹). By kinetic energy it is 60% Sn, 16% F and 13% Rb. The arrows give the atoms' displacements, much enlarged and seen along two edges of the cell. Those under 15% of the largest are left out.

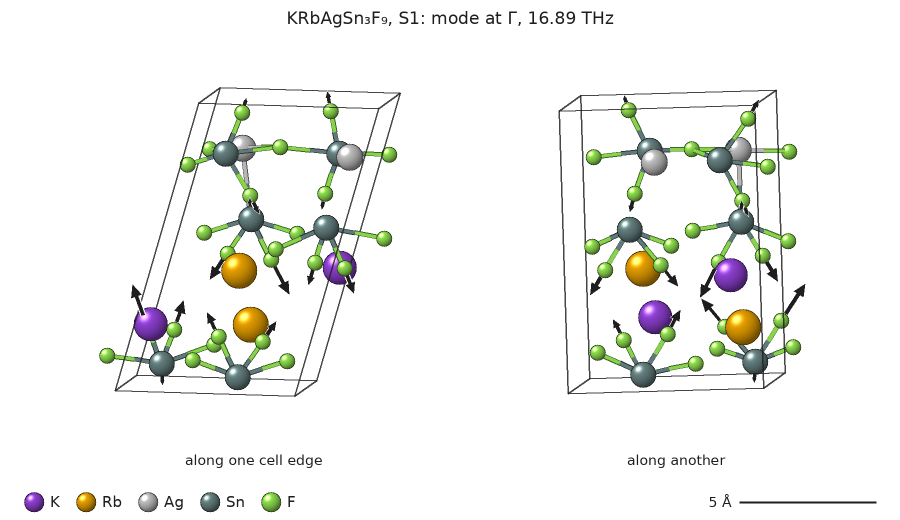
The highest mode at Γ, in S1: 16.89 THz (563 cm⁻¹). By kinetic energy it is 85% F and 15% Sn. The arrows give the atoms' displacements, much enlarged and seen along two edges of the cell. Those under 15% of the largest are left out.

## S43, at +2.2 meV/atom

Harmonic phonons, in a supercell of 120 atoms: the mean frequency is 6.05 THz and the highest 16.86 THz.
This small supercell only interpolates most wave vectors, so imaginary modes in it are weak evidence of instability. They came out at q = (0, 0.5, 0.5), 1.19i THz (its cell is too large to follow); q = (0, 0.5, 0), 1.13i THz (its cell is too large to follow); q = (0.5, 0, 0), 0.72i THz (its cell is too large to follow); q = (0, 0, 0.5), 0.52i THz (its cell is too large to follow).
On the mesh, 0.5% of the modes came out below 0.3i THz. Imaginary modes count as real in what follows.
The zero-point energy is 37.6 meV/atom. The vibrational free energy is -20.9 meV/atom at 300 K and -330.5 at 900 K, with entropies of 4.15 and 7.30 k per atom.

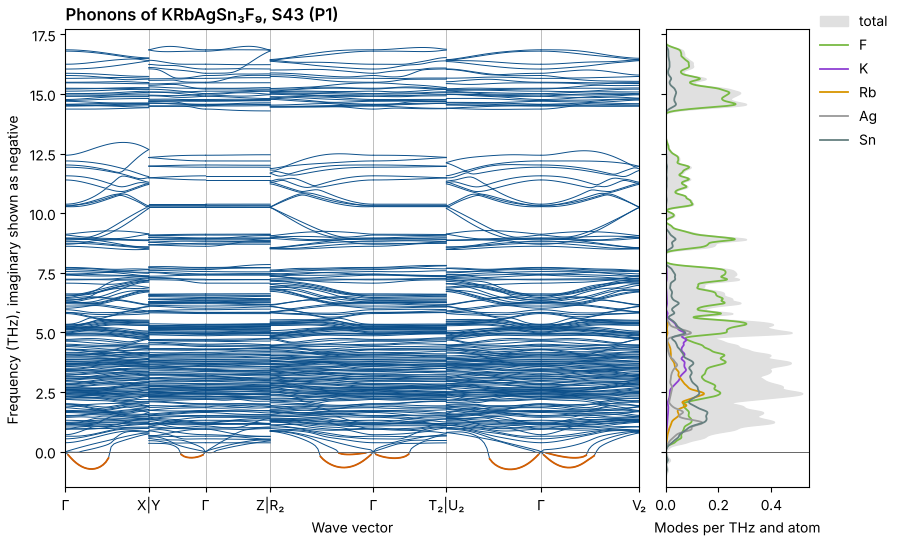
The phonon dispersion of S43, at +2.2 meV/atom, and its density of states by element, from finite displacements in a supercell of 480 atoms in the learned potential, with no splitting of longitudinal and transverse optical modes at Γ. A branch dips to 0.74i THz, but only where it is interpolated: at the wave vectors that the supercell holds, none is imaginary. The search's smaller supercell had given 1.19i THz at q = (0, 0.5, 0.5), which this one doesn't bear out. The top tenth of the frequency range, which ends near 17.0 THz, is 85% F by kinetic energy, and the lowest 15% of the modes are 38% Sn, 27% F and 24% Ag.
